# The orderings of LiPa2Cr6CuO24 on framework F3

The nominal charges in LiPa2Cr6CuO24 are Li +1, Pa +5, Cr +6, Cu +1 and O -2. This lists ways in which its elements can be arranged on one framework, each relaxed, atoms and cell together. These energies come from the open learned potential PET-OMat (pet-omat-s v1.0.0), an open potential that learned PBE, not from DFT, and are for static structures at zero pressure.

Framework F3 was taken from state S8. In its cell of 34 atoms, Li, Cu and Pa share sites, which gives 12 arrangements. With the shared sites taken as alike it has space group P1, and 1 symmetry operations map the cell on itself. Symmetry leaves 12 distinct ones, and all were relaxed.

The mean cell, in Å and degrees: a 9.327, b 9.416, c 9.777, α 61.1, β 62.0, γ 60.3
Its other atoms, in fractional coordinates:
Cr 0.627 0.338 0.954
Cr 0.127 0.551 0.452
Cr 0.029 0.624 0.972
Cr 0.853 0.121 0.447
Cr 0.350 0.055 0.949
Cr 0.556 0.838 0.459
O 0.685 0.298 0.476
O 0.842 0.657 0.975
O 0.027 0.788 0.996
O 0.796 0.157 0.985
O 0.371 0.231 0.786
O 0.731 0.854 0.296
O 0.032 0.142 0.414
O 0.152 0.386 0.415
O 0.338 0.079 0.110
O 0.457 0.320 0.115
O 0.391 0.018 0.425
O 0.092 0.441 0.110
O 0.587 0.372 0.789
O 0.512 0.670 0.492
O 0.304 0.514 0.487
O 0.866 0.091 0.286
O 0.097 0.730 0.290
O 0.171 0.027 0.983
O 0.672 0.505 0.924
O 0.523 0.883 0.911
O 0.954 0.582 0.614
O 0.825 0.949 0.615
O 0.152 0.614 0.792
O 0.596 0.808 0.623
The shared sites:
1 0.749 0.727 0.776
2 0.459 0.440 0.625
3 0.242 0.232 0.271
4 0.950 0.944 0.135

Each line gives the elements on the shared sites in that order, the space group before relaxing if it isn't P1, the number of arrangements that symmetry makes the same as this one, the relaxed volume in Å³/atom, and the energy in meV per atom above the lowest state of LiPa2Cr6CuO24 that the search found. 

Pa Cu Li Pa, ×1, 18.55, +2.0
Li Pa Pa Cu, ×1, 18.54, +1.9
Pa Li Cu Pa, ×1, 18.56, +2.2
Cu Pa Li Pa, ×1, 18.39, +1.6
Cu Li Pa Pa, ×1, 18.34, +0.8
Cu Pa Pa Li, ×1, 18.54, +2.6
Pa Cu Pa Li, ×1, 18.43, +1.5
Pa Pa Cu Li, ×1, 18.33, +1.0
Li Cu Pa Pa, ×1, 18.39, +0.6
Pa Pa Li Cu, ×1, 18.32, +0.7
Pa Li Pa Cu, ×1, 18.44, +1.4
Li Pa Cu Pa, ×1, 18.41, +1.6

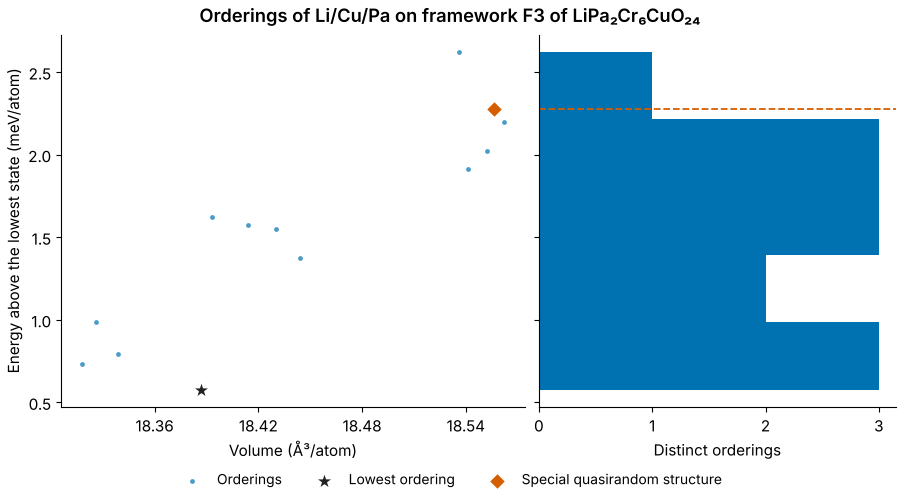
The 12 distinct orderings of Li/Cu/Pa in the 34-atom cell of framework F3 lie from +0.6 to +2.6 meV/atom once relaxed. The special quasirandom structure lies at +2.3. The mean over all arrangements is +1.5.
